# Powder patterns and thermal motion: AcV9Sn2, polymorph F1

DFT here is VASP in r²SCAN+rVV10.

AcV9Sn2 is treated as an alloy, with no charges.

The potential here is PET-OMat (pet-omat-s v1.0.0), an open one that learned PBE and covers these elements. It has no spin–orbit coupling, and no bar covers that. Ac is given a mass of 227.03, and the heat and damage of radioactive decay are left out.

A powder pattern is how a laboratory would recognise the phase. The lines' places follow from the cell by Bragg's law, λ = 2d sin θ, and their strengths from the structure factor F = Σ f·exp(−2π² g·U·g)·exp(2πi g·r), summed over the atoms. Here g is the reciprocal vector of length 1/d, r an atom's place, U its tensor of mean square displacements, and f its scattering strength. For X-rays f starts at the atomic number and falls with sin θ/λ, and for neutrons it's a fixed length, which doesn't grow with the atomic number. Both come from standard tables for neutral, natural atoms. The wavelength is set to λ = 1.5406 Å (copper Kα₁) throughout.

Polymorph F1 is an ensemble of orderings. Patterns were simulated for ordering F1-1 (P-3m1, 12 atoms) and ordering F1-2 (P-3m1, 36 atoms), which stand for 86% and 14% of its weight at 300 K, each for itself and for any uncalculated orderings that are assigned to it. The drawn pattern is their sum with those weights. Each is a periodic ordering, so disorder within a crystal isn't included.

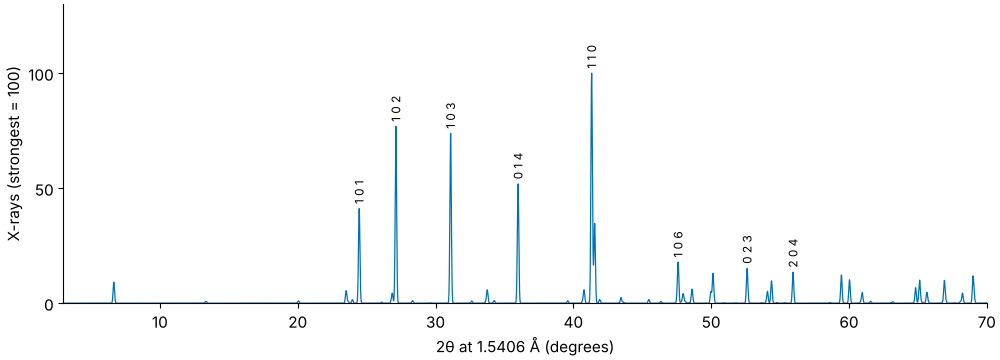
The calculated powder pattern of ordering F1-1 and ordering F1-2, added by their weights as separate crystallites, for X-rays. Lines are given a full width of 0.12°, and some strong peaks are labelled, in the conventional cell of ordering F1-1, by the reflection that adds the most at their top.

## Ordering F1-1

DFT's static cell, in P-3m1, has a = 4.373, b = 4.373 and c = 13.083 Å, with α = 90.0°, β = 90.0° and γ = 120.0°. The thermal strain comes from PET-OMat's phonons in twelve strained cells. To first order it is the elastic compliance times Σ E·γ/V, where E is a mode's energy with its zero-point part, γ its Grüneisen tensor and V the volume. At 300 K that gives −0.15%, −0.15% and 1.40% along a, b and c. The cell then has a = 4.366, b = 4.366 and c = 13.266 Å, with α = 90.0°, β = 90.0° and γ = 120.0°, which is 1.1% larger in volume. The fractional coordinates are left as DFT's.

### Thermal motion

An atom of mass m has U = Σ E·e·e*/(m·ω²), averaged over the mesh's wave vectors and summed over the branches, where E is a mode's energy with its zero-point part and e the atom's part of its eigenvector. These come from PET-OMat's harmonic phonons, on a mesh of 16×16×4. A finite mesh misses a little of the longest waves' motion. At 300 K the distinct sites have the following, in Å², with B = 8π²U for the mean.

| Element and Wyckoff letter | x | y | z | Least U | Middle | Greatest | Mean U | B |
| --- | --- | --- | --- | --- | --- | --- | --- | --- |
| V d | 0.3333 | 0.6667 | 0.7597 | 0.0073 | 0.0073 | 0.0099 | 0.0082 | 0.64 |
| V d | 0.3333 | 0.6667 | 0.1219 | 0.0055 | 0.0070 | 0.0070 | 0.0065 | 0.51 |
| V d | 0.3333 | 0.6667 | 0.9381 | 0.0054 | 0.0054 | 0.0058 | 0.0055 | 0.44 |
| V a | 0.0000 | 0.0000 | 0.0000 | 0.0057 | 0.0057 | 0.0064 | 0.0060 | 0.47 |
| V c | 0.0000 | 0.0000 | 0.8036 | 0.0065 | 0.0065 | 0.0069 | 0.0066 | 0.52 |
| Sn d | 0.3333 | 0.6667 | 0.3312 | 0.0057 | 0.0085 | 0.0085 | 0.0076 | 0.60 |
| Ac b | 0.0000 | 0.0000 | 0.5000 | 0.0086 | 0.0090 | 0.0090 | 0.0089 | 0.70 |

| T (K) | Mean U of V | Mean U of Sn | Mean U of Ac |
| --- | --- | --- | --- |
| 0 | 0.0019 | 0.0014 | 0.0012 |
| 100 | 0.0028 | 0.0028 | 0.0031 |
| 200 | 0.0046 | 0.0051 | 0.0060 |
| 300 | 0.0066 | 0.0076 | 0.0089 |
| 400 | 0.0087 | 0.0100 | 0.0118 |
| 600 | 0.0128 | 0.0150 | 0.0176 |
| 900 | 0.0191 | 0.0224 | 0.0264 |

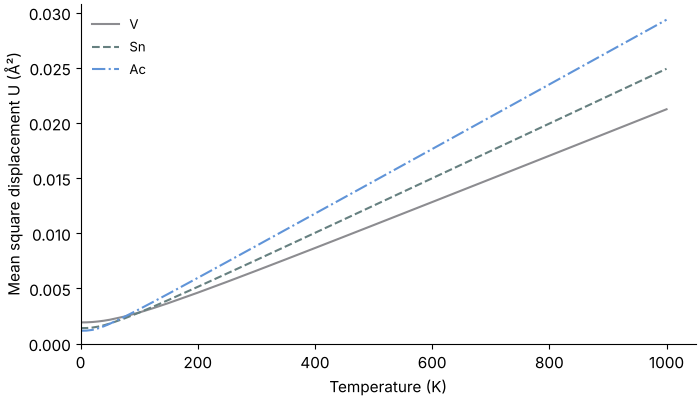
The harmonic mean square displacement along one direction in ordering F1-1, averaged over directions and over each element's atoms. What remains at 0 K is zero-point motion.

### The strongest X-ray line, worked through

For 1 1 0, d = 2.1832 Å, so 2θ = 41.32° and sin θ/λ = 0.2290 per Å. Each element's sum is over its atoms in the calculated cell of 12, and holds their phases and thermal factors.

| Element | f (electrons) | Sum, real part | Imaginary part |
| --- | --- | --- | --- |
| V | 16.10 | 8.764 | 0.000 |
| Sn | 38.64 | 1.931 | 0.000 |
| Ac | 71.94 | 0.963 | 0.000 |

Adding f times each sum gives |F| = 285.0 electrons. The line's strength is |F|² times the number of equivalent reflections, 6, times the Lorentz and polarisation factor (1 + cos²2θ)/(sin²θ·cos θ) = 13.4.

### Lines

From 2θ = 3.1° to 70°, 39 distinct reflections reach 1% of the strongest for X-rays. Reflections that overlap are listed apart.

| h k l | d (Å) | 2θ (°) | Equivalents | X-ray F (electrons) | X-ray strength (strongest = 100) |
| --- | --- | --- | --- | --- | --- |
| 0 0 1 | 13.2661 | 6.66 | 2 | 21.7 | 8.5 |
| 1 0 0 | 3.7814 | 23.51 | 6 | 35.3 | 5.2 |
| 1 0 1 | 3.6365 | 24.46 | 6 | 101.6 | 39.5 |
| 0 0 4 | 3.3165 | 26.86 | 2 | 64.5 | 4.4 |
| 0 1 2 | 3.2851 | 27.12 | 6 | 36.2 | 4.0 |
| 1 0 2 | 3.2851 | 27.12 | 6 | 150.7 | 69.8 |
| 0 1 3 | 2.8739 | 31.09 | 6 | 98.7 | 22.4 |
| 1 0 3 | 2.8739 | 31.09 | 6 | 141.8 | 46.2 |
| 0 0 5 | 2.6532 | 33.75 | 2 | 96.4 | 6.0 |
| 0 1 4 | 2.4934 | 35.99 | 6 | 155.5 | 40.4 |
| 1 0 4 | 2.4934 | 35.99 | 6 | 73.3 | 9.0 |
| 0 0 6 | 2.2110 | 40.78 | 2 | 120.2 | 6.1 |
| 1 1 0 | 2.1832 | 41.32 | 6 | 285.0 | 100.0 |
| 0 1 5 | 2.1719 | 41.55 | 6 | 110.4 | 14.8 |
| 1 0 5 | 2.1719 | 41.55 | 6 | 133.6 | 21.7 |
| 1 1 1 | 2.1542 | 41.90 | 12 | 26.0 | 1.6 |
| 1 0 6 | 1.9087 | 47.60 | 6 | 140.7 | 17.7 |
| 0 0 7 | 1.8952 | 47.96 | 2 | 122.1 | 4.4 |
| 0 2 1 | 1.8718 | 48.60 | 6 | 84.7 | 6.1 |
| 1 1 4 | 1.8235 | 49.97 | 12 | 53.6 | 4.6 |
| 0 2 2 | 1.8183 | 50.13 | 6 | 124.6 | 12.3 |
| 0 2 3 | 1.7384 | 52.60 | 6 | 117.0 | 9.8 |
| 2 0 3 | 1.7384 | 52.60 | 6 | 83.8 | 5.0 |
| 1 0 7 | 1.6943 | 54.08 | 6 | 90.2 | 5.4 |
| 1 1 5 | 1.6858 | 54.38 | 12 | 82.2 | 8.9 |
| 0 2 4 | 1.6425 | 55.94 | 6 | 61.5 | 2.3 |
| 2 0 4 | 1.6425 | 55.94 | 6 | 130.6 | 10.6 |
| 1 1 6 | 1.5535 | 59.45 | 12 | 103.3 | 11.5 |
| 0 2 5 | 1.5397 | 60.04 | 6 | 106.5 | 6.0 |
| 2 0 5 | 1.5397 | 60.04 | 6 | 94.2 | 4.7 |
| 1 0 8 | 1.5187 | 60.96 | 6 | 96.0 | 4.7 |
| 0 2 6 | 1.4369 | 64.83 | 6 | 118.3 | 6.2 |
| 1 1 7 | 1.4312 | 65.13 | 12 | 104.8 | 9.7 |
| 2 1 1 | 1.4210 | 65.65 | 12 | 74.2 | 4.8 |
| 2 1 2 | 1.3972 | 66.92 | 12 | 108.2 | 9.8 |
| 0 1 9 | 1.3734 | 68.23 | 6 | 80.6 | 2.6 |
| 1 0 9 | 1.3734 | 68.23 | 6 | 72.1 | 2.1 |
| 1 2 3 | 1.3600 | 69.00 | 12 | 74.0 | 4.3 |
| 2 1 3 | 1.3600 | 69.00 | 12 | 101.1 | 8.0 |

## Ordering F1-2

DFT's static cell, in P-3m1, has a = 4.371, b = 4.371 and c = 39.223 Å, with α = 90.0°, β = 90.0° and γ = 120.0°. The thermal strain comes from PET-OMat's phonons in twelve strained cells. To first order it is the elastic compliance times Σ E·γ/V, where E is a mode's energy with its zero-point part, γ its Grüneisen tensor and V the volume. At 300 K that gives −0.25%, −0.25% and 1.72% along a, b and c. The cell then has a = 4.360, b = 4.360 and c = 39.897 Å, with α = 90.0°, β = 90.0° and γ = 120.0°, which is 1.2% larger in volume. The fractional coordinates are left as DFT's.

### Thermal motion

An atom of mass m has U = Σ E·e·e*/(m·ω²), averaged over the mesh's wave vectors and summed over the branches, where E is a mode's energy with its zero-point part and e the atom's part of its eigenvector. These come from PET-OMat's harmonic phonons, on a mesh of 16×16×2. A finite mesh misses a little of the longest waves' motion. At 300 K the distinct sites have the following, in Å², with B = 8π²U for the mean.

| Element and Wyckoff letter | x | y | z | Least U | Middle | Greatest | Mean U | B |
| --- | --- | --- | --- | --- | --- | --- | --- | --- |
| V d | 0.3333 | 0.6667 | 0.7475 | 0.0075 | 0.0075 | 0.0106 | 0.0085 | 0.67 |
| V d | 0.3333 | 0.6667 | 0.9794 | 0.0055 | 0.0055 | 0.0062 | 0.0057 | 0.45 |
| V d | 0.3333 | 0.6667 | 0.6876 | 0.0054 | 0.0054 | 0.0061 | 0.0057 | 0.45 |
| V d | 0.3333 | 0.6667 | 0.9196 | 0.0074 | 0.0074 | 0.0106 | 0.0085 | 0.67 |
| V d | 0.6667 | 0.3333 | 0.9595 | 0.0057 | 0.0071 | 0.0071 | 0.0066 | 0.52 |
| V d | 0.6667 | 0.3333 | 0.7074 | 0.0056 | 0.0071 | 0.0071 | 0.0066 | 0.52 |
| V a | 0.0000 | 0.0000 | 0.0000 | 0.0058 | 0.0058 | 0.0068 | 0.0061 | 0.49 |
| V c | 0.0000 | 0.0000 | 0.7324 | 0.0066 | 0.0066 | 0.0072 | 0.0068 | 0.53 |
| V c | 0.0000 | 0.0000 | 0.9345 | 0.0066 | 0.0066 | 0.0072 | 0.0068 | 0.53 |
| V c | 0.0000 | 0.0000 | 0.3988 | 0.0065 | 0.0065 | 0.0070 | 0.0067 | 0.53 |
| V d | 0.6667 | 0.3333 | 0.6463 | 0.0054 | 0.0054 | 0.0060 | 0.0056 | 0.44 |
| V d | 0.6667 | 0.3333 | 0.5868 | 0.0073 | 0.0073 | 0.0099 | 0.0082 | 0.65 |
| V d | 0.3333 | 0.6667 | 0.6262 | 0.0056 | 0.0070 | 0.0070 | 0.0065 | 0.52 |
| V c | 0.0000 | 0.0000 | 0.6671 | 0.0058 | 0.0058 | 0.0067 | 0.0061 | 0.48 |
| Sn d | 0.6667 | 0.3333 | 0.7771 | 0.0059 | 0.0087 | 0.0087 | 0.0077 | 0.61 |
| Sn d | 0.6667 | 0.3333 | 0.8899 | 0.0059 | 0.0086 | 0.0086 | 0.0077 | 0.61 |
| Sn d | 0.6667 | 0.3333 | 0.4436 | 0.0058 | 0.0086 | 0.0086 | 0.0076 | 0.60 |
| Ac c | 0.0000 | 0.0000 | 0.8334 | 0.0080 | 0.0096 | 0.0096 | 0.0091 | 0.72 |
| Ac b | 0.0000 | 0.0000 | 0.5000 | 0.0086 | 0.0091 | 0.0091 | 0.0089 | 0.70 |

| T (K) | Mean U of V | Mean U of Sn | Mean U of Ac |
| --- | --- | --- | --- |
| 0 | 0.0019 | 0.0014 | 0.0012 |
| 100 | 0.0029 | 0.0029 | 0.0032 |
| 200 | 0.0047 | 0.0052 | 0.0061 |
| 300 | 0.0068 | 0.0077 | 0.0090 |
| 400 | 0.0089 | 0.0102 | 0.0120 |
| 600 | 0.0131 | 0.0152 | 0.0180 |
| 900 | 0.0196 | 0.0228 | 0.0270 |

### The strongest X-ray line, worked through

For 1 1 0, d = 2.1798 Å, so 2θ = 41.39° and sin θ/λ = 0.2294 per Å. Each element's sum is over its atoms in the calculated cell of 36, and holds their phases and thermal factors.

| Element | f (electrons) | Sum, real part | Imaginary part |
| --- | --- | --- | --- |
| V | 16.09 | 26.279 | 0.000 |
| Sn | 38.62 | 5.789 | 0.000 |
| Ac | 71.91 | 2.884 | 0.000 |

Adding f times each sum gives |F| = 853.8 electrons. The line's strength is |F|² times the number of equivalent reflections, 6, times the Lorentz and polarisation factor (1 + cos²2θ)/(sin²θ·cos θ) = 13.4.

### Lines

From 2θ = 3.1° to 70°, 66 distinct reflections reach 1% of the strongest for X-rays. Reflections that overlap are listed apart.

| h k l | d (Å) | 2θ (°) | Equivalents | X-ray F (electrons) | X-ray strength (strongest = 100) |
| --- | --- | --- | --- | --- | --- |
| 0 0 3 | 13.2989 | 6.64 | 2 | 65.2 | 8.6 |
| 1 0 0 | 3.7755 | 23.54 | 6 | 105.7 | 5.2 |
| 0 1 1 | 3.7587 | 23.65 | 6 | 73.1 | 2.4 |
| 1 0 1 | 3.7587 | 23.65 | 6 | 73.2 | 2.5 |
| 0 1 2 | 3.7097 | 23.97 | 6 | 108.3 | 5.2 |
| 1 0 2 | 3.7097 | 23.97 | 6 | 107.8 | 5.2 |
| 0 1 3 | 3.6320 | 24.49 | 6 | 218.1 | 20.3 |
| 1 0 3 | 3.6320 | 24.49 | 6 | 131.4 | 7.4 |
| 0 1 5 | 3.4128 | 26.09 | 6 | 63.0 | 1.5 |
| 1 0 5 | 3.4128 | 26.09 | 6 | 61.3 | 1.4 |
| 0 0 12 | 3.3247 | 26.79 | 2 | 197.1 | 4.6 |
| 0 1 6 | 3.2832 | 27.14 | 6 | 337.6 | 39.1 |
| 1 0 6 | 3.2832 | 27.14 | 6 | 223.0 | 17.1 |
| 0 1 7 | 3.1476 | 28.33 | 6 | 107.0 | 3.6 |
| 1 0 7 | 3.1476 | 28.33 | 6 | 110.2 | 3.8 |
| 0 1 9 | 2.8743 | 31.09 | 6 | 383.5 | 37.8 |
| 1 0 9 | 2.8743 | 31.09 | 6 | 339.2 | 29.6 |
| 0 1 10 | 2.7423 | 32.63 | 6 | 113.5 | 3.0 |
| 1 0 10 | 2.7423 | 32.63 | 6 | 116.6 | 3.1 |
| 0 0 15 | 2.6598 | 33.67 | 2 | 294.5 | 6.3 |
| 0 1 11 | 2.6156 | 34.26 | 6 | 133.6 | 3.7 |
| 1 0 11 | 2.6156 | 34.26 | 6 | 137.7 | 4.0 |
| 0 1 12 | 2.4952 | 35.96 | 6 | 302.4 | 17.1 |
| 1 0 12 | 2.4952 | 35.96 | 6 | 383.1 | 27.5 |
| 0 1 14 | 2.2746 | 39.59 | 6 | 154.1 | 3.6 |
| 1 0 14 | 2.2746 | 39.59 | 6 | 153.7 | 3.6 |
| 0 0 18 | 2.2165 | 40.67 | 2 | 358.2 | 6.1 |
| 1 1 0 | 2.1798 | 41.39 | 6 | 853.8 | 100.0 |
| 0 1 15 | 2.1744 | 41.50 | 6 | 159.6 | 3.5 |
| 1 0 15 | 2.1744 | 41.50 | 6 | 85.9 | 1.0 |
| 1 1 3 | 2.1511 | 41.97 | 12 | 77.9 | 1.6 |
| 0 1 16 | 2.0807 | 43.46 | 6 | 260.7 | 8.4 |
| 1 0 16 | 2.0807 | 43.46 | 6 | 265.2 | 8.6 |
| 0 1 17 | 1.9932 | 45.47 | 6 | 223.7 | 5.6 |
| 1 0 17 | 1.9932 | 45.47 | 6 | 218.3 | 5.3 |
| 0 1 18 | 1.9114 | 47.53 | 6 | 305.8 | 9.4 |
| 1 0 18 | 1.9114 | 47.53 | 6 | 193.7 | 3.8 |
| 0 0 21 | 1.8998 | 47.84 | 2 | 362.7 | 4.3 |
| 0 2 3 | 1.8690 | 48.68 | 6 | 111.5 | 1.2 |
| 2 0 3 | 1.8690 | 48.68 | 6 | 182.5 | 3.2 |
| 1 1 12 | 1.8229 | 49.99 | 12 | 163.1 | 4.8 |
| 0 2 6 | 1.8160 | 50.20 | 6 | 187.0 | 3.1 |
| 2 0 6 | 1.8160 | 50.20 | 6 | 280.1 | 7.0 |
| 0 2 9 | 1.7368 | 52.66 | 6 | 283.9 | 6.4 |
| 2 0 9 | 1.7368 | 52.66 | 6 | 318.0 | 8.0 |
| 0 1 21 | 1.6971 | 53.99 | 6 | 183.1 | 2.5 |
| 1 1 15 | 1.6859 | 54.37 | 12 | 250.3 | 9.3 |
| 0 2 12 | 1.6416 | 55.97 | 6 | 321.1 | 7.1 |
| 2 0 12 | 1.6416 | 55.97 | 6 | 253.3 | 4.4 |
| 1 1 18 | 1.5542 | 59.42 | 12 | 307.6 | 11.4 |
| 0 1 24 | 1.5214 | 60.84 | 6 | 214.2 | 2.6 |
| 1 0 24 | 1.5214 | 60.84 | 6 | 135.8 | 1.1 |
| 0 2 16 | 1.5051 | 61.57 | 6 | 219.2 | 2.7 |
| 2 0 16 | 1.5051 | 61.57 | 6 | 215.4 | 2.6 |
| 0 2 17 | 1.4709 | 63.16 | 6 | 180.6 | 1.7 |
| 2 0 17 | 1.4709 | 63.16 | 6 | 185.4 | 1.8 |
| 0 2 18 | 1.4372 | 64.82 | 6 | 166.3 | 1.4 |
| 2 0 18 | 1.4372 | 64.82 | 6 | 258.6 | 3.3 |
| 1 1 21 | 1.4322 | 65.07 | 12 | 310.8 | 9.6 |
| 1 2 3 | 1.4189 | 65.76 | 12 | 160.3 | 2.5 |
| 1 2 6 | 1.3952 | 67.02 | 12 | 244.0 | 5.5 |
| 2 1 6 | 1.3952 | 67.02 | 12 | 164.1 | 2.5 |
| 0 1 27 | 1.3760 | 68.08 | 6 | 224.5 | 2.3 |
| 1 0 27 | 1.3760 | 68.08 | 6 | 230.0 | 2.4 |
| 1 2 9 | 1.3584 | 69.09 | 12 | 275.9 | 6.6 |
| 2 1 9 | 1.3584 | 69.09 | 12 | 248.1 | 5.4 |

## Limits

Texture, absorption, anomalous scattering and diffuse scattering are left out. Each ordering is periodic, so lines that come only from its order would be weaker, broader or absent in a disordered sample. As relaxed in the potential, ordering F1-1 has only the symmetry P1 within the tolerance used, so tensors' entries that DFT's P-3m1 forbids, and small differences between its equal sites, shouldn't be trusted. This potential isn't exactly invariant under rotation, so that need not be a real distortion. As relaxed in the potential, ordering F1-2 has only the symmetry P1 within the tolerance used, so tensors' entries that DFT's P-3m1 forbids, and small differences between its equal sites, shouldn't be trusted. This potential isn't exactly invariant under rotation, so that need not be a real distortion. No neutron scattering length is tabulated for Ac in pymatgen, so there is no neutron pattern. The thermal strain of ordering F1-1 has less symmetry than DFT's P-3m1, and is averaged over that group. The part left out reaches 0.05% in one direction, against 1.40% for the whole strain, and would split some lines if it were real.
